# Raman spectra of a single crystal: CaCu5P4O16, polymorph F2

The nominal charges in CaCu5P4O16 are Ca +2, Cu +2, P +5 and O -2.

## Ordering F2-1 (P-1)

It stands for 53% of the polymorph at 300 K. Its modes are its own, so what follows isn't averaged with other orderings.

The modes are from r²SCAN+rVV10 with a Hubbard U of 2.56 eV on Cu, and the response to a field from HSE06, in our DFT code. The log of the vibrations tells of the spins and the U.

A single crystal shows a mode's Raman tensor entry by entry. With the laser polarised along i and the analyser along j, a line's area goes as the square of the entry ij, summed over a degenerate mode's partners, times (ν₀ − ν)⁴ (n + 1)/ν, as in a powder. The tensors are those calculated for the Raman spectrum, in the Cartesian axes of the relaxed cell, and are printed in its log.

The largest area is that of the mode at 84 cm⁻¹ (Ag) in the geometry xy, where the squared entry is 0.3245 Å⁴/amu. With that as 100, at 532 nm and 300 K, the areas are:

| cm⁻¹ | Symmetry | xx | yy | zz | yz | xz | xy |
| --- | --- | --- | --- | --- | --- | --- | --- |
| 34.6 | Ag | 8.2 | 1.6 | 3.6 | 2.0 | 0.0 | 0.3 |
| 47.0 | Ag | 0.2 | 1.8 | 1.2 | 1.8 | 1.8 | 1.8 |
| 60.7 | Ag | 2.6 | 0.2 | 3.7 | 0.8 | 0.1 | 4.0 |
| 76.5 | Ag | 0.0 | 0.4 | 4.2 | 0.0 | 0.0 | 2.0 |
| 83.7 | Ag | 4.6 | 19.5 | 9.4 | 0.1 | 3.5 | 100.0 |
| 86.8 | Ag | 0.2 | 0.5 | 4.3 | 0.0 | 0.3 | 3.5 |
| 90.7 | Ag | 8.8 | 7.4 | 45.7 | 0.1 | 0.0 | 37.0 |
| 95.8 | Ag | 1.3 | 0.5 | 0.8 | 0.0 | 0.2 | 0.7 |
| 120.1 | Ag | 0.0 | 9.0 | 2.6 | 0.2 | 0.1 | 3.0 |
| 123.0 | Ag | 0.5 | 0.2 | 0.4 | 0.1 | 0.0 | 2.5 |
| 129.8 | Ag | 0.1 | 1.3 | 3.7 | 0.0 | 0.2 | 1.1 |
| 141.6 | Ag | 0.4 | 9.7 | 4.1 | 0.0 | 0.0 | 0.9 |
| 146.2 | Ag | 0.0 | 0.3 | 0.0 | 0.4 | 0.0 | 0.1 |
| 157.4 | Ag | 1.9 | 0.3 | 0.3 | 0.1 | 0.1 | 0.0 |
| 167.5 | Ag | 3.5 | 0.8 | 7.1 | 1.8 | 0.0 | 12.2 |
| 170.8 | Ag | 1.0 | 0.5 | 0.3 | 0.6 | 0.0 | 0.0 |
| 179.9 | Ag | 0.8 | 0.1 | 7.2 | 0.0 | 0.5 | 0.6 |
| 193.4 | Ag | 7.7 | 0.0 | 0.5 | 4.4 | 0.3 | 1.1 |
| 195.7 | Ag | 4.1 | 0.5 | 0.7 | 0.2 | 0.0 | 1.2 |
| 199.6 | Ag | 0.0 | 0.2 | 0.3 | 1.1 | 0.1 | 0.3 |
| 209.3 | Ag | 3.0 | 0.5 | 0.1 | 0.3 | 0.7 | 0.2 |
| 218.7 | Ag | 2.4 | 0.0 | 0.0 | 0.1 | 0.0 | 0.3 |
| 225.3 | Ag | 0.3 | 0.0 | 1.5 | 0.3 | 0.0 | 0.2 |
| 231.7 | Ag | 4.0 | 0.8 | 1.4 | 0.1 | 0.1 | 0.4 |
| 244.3 | Ag | 8.5 | 5.0 | 13.9 | 0.7 | 0.7 | 0.2 |
| 247.0 | Ag | 7.7 | 4.5 | 19.2 | 1.0 | 1.1 | 0.2 |
| 255.7 | Ag | 1.1 | 0.0 | 0.4 | 1.3 | 0.1 | 2.7 |
| 256.9 | Ag | 0.1 | 0.0 | 1.3 | 0.0 | 0.0 | 0.0 |
| 262.7 | Ag | 0.0 | 0.6 | 6.0 | 0.1 | 0.0 | 0.2 |
| 274.7 | Ag | 1.3 | 0.0 | 3.1 | 0.2 | 0.0 | 2.3 |
| 277.7 | Ag | 4.2 | 8.0 | 25.2 | 2.3 | 5.3 | 20.5 |
| 283.0 | Ag | 0.5 | 0.7 | 2.0 | 1.6 | 0.2 | 0.3 |
| 302.3 | Ag | 0.1 | 0.5 | 1.3 | 0.0 | 0.9 | 0.0 |
| 316.7 | Ag | 1.2 | 0.0 | 6.1 | 1.2 | 0.3 | 0.7 |
| 322.4 | Ag | 2.5 | 0.0 | 0.3 | 2.9 | 0.3 | 0.2 |
| 336.2 | Ag | 0.3 | 1.4 | 0.0 | 2.8 | 2.4 | 0.0 |
| 367.5 | Ag | 0.0 | 0.0 | 0.2 | 0.0 | 0.0 | 0.0 |
| 375.8 | Ag | 0.7 | 2.3 | 11.1 | 0.8 | 0.0 | 0.0 |
| 379.4 | Ag | 1.3 | 6.3 | 0.2 | 0.6 | 1.4 | 0.2 |
| 388.6 | Ag | 0.9 | 1.7 | 0.0 | 0.0 | 0.0 | 0.0 |
| 394.8 | Ag | 0.7 | 0.0 | 0.0 | 0.2 | 0.2 | 0.0 |
| 399.5 | Ag | 16.5 | 26.8 | 32.3 | 0.4 | 0.1 | 3.0 |
| 400.9 | Ag | 6.7 | 3.9 | 10.8 | 0.9 | 0.2 | 3.6 |
| 405.7 | Ag | 4.3 | 1.0 | 1.6 | 1.5 | 0.1 | 2.3 |
| 419.4 | Ag | 0.2 | 4.4 | 2.7 | 0.2 | 0.1 | 0.3 |
| 439.5 | Ag | 0.5 | 2.4 | 1.5 | 0.7 | 0.3 | 0.2 |
| 491.5 | Ag | 2.3 | 7.6 | 0.0 | 0.2 | 0.3 | 0.3 |
| 501.3 | Ag | 1.6 | 0.4 | 1.6 | 0.0 | 0.3 | 0.0 |
| 513.8 | Ag | 0.0 | 0.0 | 0.0 | 0.0 | 0.0 | 0.0 |
| 533.6 | Ag | 0.6 | 2.9 | 0.2 | 0.0 | 0.0 | 1.0 |
| 545.1 | Ag | 0.9 | 2.0 | 0.2 | 0.1 | 0.1 | 0.1 |
| 554.5 | Ag | 0.0 | 3.6 | 0.2 | 0.4 | 0.0 | 0.4 |
| 558.9 | Ag | 0.1 | 2.9 | 0.0 | 0.1 | 0.0 | 0.1 |
| 567.8 | Ag | 0.2 | 3.2 | 10.4 | 2.9 | 0.2 | 1.7 |
| 602.2 | Ag | 0.4 | 0.1 | 0.2 | 1.3 | 0.0 | 3.1 |
| 607.1 | Ag | 9.1 | 5.2 | 0.2 | 0.9 | 0.1 | 1.9 |
| 621.3 | Ag | 0.0 | 0.0 | 0.0 | 0.0 | 0.0 | 0.0 |
| 627.4 | Ag | 9.8 | 6.2 | 2.0 | 2.4 | 0.0 | 1.2 |
| 629.9 | Ag | 13.7 | 2.5 | 1.6 | 0.1 | 0.4 | 0.0 |
| 645.4 | Ag | 14.7 | 6.3 | 7.8 | 8.3 | 0.0 | 0.4 |
| 654.2 | Ag | 1.7 | 2.5 | 1.7 | 0.5 | 0.1 | 0.0 |
| 661.1 | Ag | 0.0 | 0.0 | 0.0 | 0.0 | 0.0 | 0.0 |
| 929.0 | Ag | 0.2 | 0.4 | 0.0 | 0.2 | 0.6 | 0.8 |
| 942.3 | Ag | 0.1 | 2.0 | 8.2 | 4.2 | 3.7 | 12.3 |
| 946.1 | Ag | 0.7 | 3.5 | 3.2 | 0.1 | 1.1 | 0.7 |
| 948.8 | Ag | 0.4 | 8.1 | 7.8 | 0.2 | 0.6 | 0.9 |
| 950.2 | Ag | 11.7 | 24.9 | 43.3 | 0.0 | 0.0 | 2.7 |
| 987.9 | Ag | 0.2 | 2.4 | 0.3 | 1.8 | 2.7 | 4.1 |
| 991.8 | Ag | 6.9 | 0.9 | 0.2 | 0.9 | 0.0 | 0.7 |
| 996.7 | Ag | 0.1 | 0.0 | 0.0 | 0.0 | 0.0 | 0.0 |
| 1004.2 | Ag | 0.0 | 0.0 | 0.2 | 0.1 | 0.0 | 0.0 |
| 1009.7 | Ag | 30.9 | 2.6 | 0.1 | 0.4 | 0.1 | 2.1 |
| 1012.7 | Ag | 13.0 | 2.3 | 2.0 | 3.4 | 0.1 | 2.0 |
| 1057.2 | Ag | 13.9 | 2.8 | 0.3 | 3.6 | 0.6 | 7.6 |
| 1098.7 | Ag | 63.3 | 46.2 | 1.1 | 3.4 | 0.2 | 42.5 |
| 1101.5 | Ag | 0.1 | 3.4 | 3.6 | 0.5 | 0.0 | 0.0 |
| 1119.9 | Ag | 0.6 | 0.0 | 1.3 | 0.3 | 0.0 | 0.5 |
| 1128.6 | Ag | 4.7 | 0.4 | 10.6 | 3.0 | 0.1 | 3.7 |

The Raman tensors are static ones, which hold for a laser well below the crystal's electronic transitions. On its k-mesh, r²SCAN+rVV10+U gives a gap of 1.97 eV and a smallest direct gap of 2.03 eV. The HSE06 run for the field gives a gap of 3.64 eV on its own mesh. The laser's 2.33 eV lies within the range of these gaps, so the light may be absorbed, and the scattering may be resonant or nearly so.

These gaps are only a guide to where absorption starts, since semilocal functionals tend to make gaps too small, a k-mesh can miss the band edges, and excitons are left out. The modes' frequencies and symmetries don't depend on the laser, but the strengths are those of scattering far from resonance, and a spectrum measured with this laser may have different ones.

A band gap doesn't give the energies of any transitions within the d shell of Cu, which can lie below it. One near the laser's energy could change the lines' strengths.

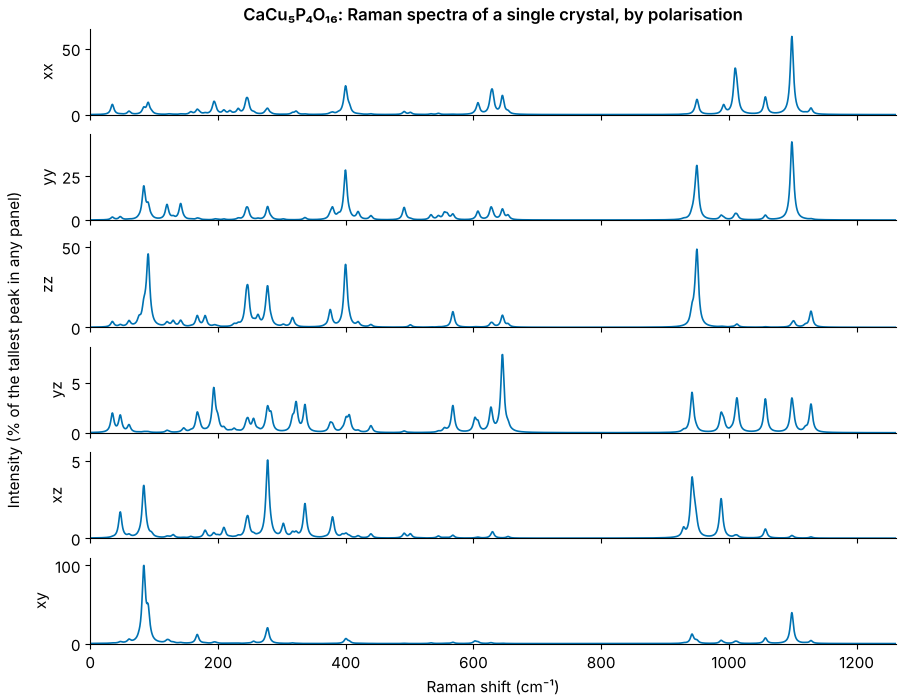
The Raman spectra of a single crystal of ordering F2-1 (P-1) at 532 nm and 300 K, with resonance left out. Each panel's two letters are the Cartesian axes along which the incoming and the scattered light are polarised, and each has its own scale. Lines are drawn 6 cm⁻¹ wide.

## Ordering F2-2 (P1)

It stands for 45% of the polymorph at 300 K. Its modes are its own, so what follows isn't averaged with other orderings.

The modes are from r²SCAN+rVV10 with a Hubbard U of 2.56 eV on Cu, and the response to a field from HSE06, in our DFT code. The log of the vibrations tells of the spins and the U.

A single crystal shows a mode's Raman tensor entry by entry. With the laser polarised along i and the analyser along j, a line's area goes as the square of the entry ij, summed over a degenerate mode's partners, times (ν₀ − ν)⁴ (n + 1)/ν, as in a powder. The tensors are those calculated for the Raman spectrum, in the Cartesian axes of the relaxed cell, and are printed in its log.

The largest area is that of the mode at 83 cm⁻¹ (A) in the geometry xy, where the squared entry is 0.1670 Å⁴/amu. With that as 100, at 532 nm and 300 K, the areas are:

| cm⁻¹ | Symmetry | xx | yy | zz | yz | xz | xy |
| --- | --- | --- | --- | --- | --- | --- | --- |
| 32.7 | A | 0.0 | 0.0 | 0.2 | 0.0 | 0.0 | 0.0 |
| 33.6 | A | 0.2 | 0.2 | 0.0 | 0.9 | 0.0 | 1.7 |
| 46.6 | A | 0.0 | 0.0 | 0.0 | 0.0 | 0.0 | 0.0 |
| 50.3 | A | 0.4 | 3.1 | 2.5 | 1.2 | 2.3 | 6.3 |
| 59.3 | A | 0.0 | 0.0 | 0.0 | 0.0 | 0.0 | 0.0 |
| 78.4 | A | 0.0 | 0.0 | 0.0 | 0.0 | 0.0 | 0.0 |
| 83.0 | A | 13.7 | 22.6 | 19.5 | 0.2 | 1.2 | 100.0 |
| 84.3 | A | 1.1 | 0.1 | 1.4 | 1.1 | 0.0 | 11.1 |
| 84.8 | A | 0.0 | 0.0 | 0.0 | 0.0 | 0.0 | 0.0 |
| 91.1 | A | 0.0 | 0.0 | 0.0 | 0.0 | 0.0 | 0.0 |
| 92.8 | A | 2.6 | 2.4 | 5.5 | 0.7 | 0.0 | 9.2 |
| 104.9 | A | 0.0 | 0.0 | 0.1 | 0.0 | 0.0 | 0.1 |
| 106.9 | A | 8.1 | 3.7 | 9.0 | 0.2 | 0.8 | 15.9 |
| 111.8 | A | 0.0 | 0.0 | 0.0 | 0.0 | 0.0 | 0.0 |
| 116.0 | A | 2.1 | 3.5 | 0.2 | 2.5 | 0.6 | 0.2 |
| 119.3 | A | 0.0 | 0.0 | 0.0 | 0.0 | 0.0 | 0.0 |
| 125.2 | A | 0.5 | 2.8 | 0.0 | 0.1 | 0.4 | 3.1 |
| 130.3 | A | 0.0 | 0.0 | 0.1 | 0.0 | 0.0 | 0.0 |
| 131.6 | A | 0.0 | 0.1 | 0.3 | 0.0 | 0.0 | 0.0 |
| 132.7 | A | 0.3 | 30.3 | 21.2 | 0.2 | 0.1 | 3.6 |
| 138.2 | A | 1.5 | 15.6 | 7.5 | 3.8 | 0.5 | 5.2 |
| 141.8 | A | 0.6 | 0.5 | 0.5 | 1.0 | 0.0 | 0.2 |
| 143.8 | A | 0.0 | 0.0 | 0.0 | 0.0 | 0.0 | 0.0 |
| 152.2 | A | 0.0 | 0.0 | 0.0 | 0.0 | 0.0 | 0.0 |
| 157.6 | A | 0.2 | 0.0 | 1.6 | 0.6 | 0.1 | 1.3 |
| 159.7 | A | 0.0 | 0.0 | 0.0 | 0.0 | 0.0 | 0.0 |
| 164.4 | A | 6.5 | 0.4 | 31.1 | 3.2 | 0.1 | 13.1 |
| 166.1 | A | 0.0 | 0.0 | 0.1 | 0.0 | 0.0 | 0.0 |
| 174.5 | A | 5.4 | 0.1 | 0.4 | 4.7 | 0.4 | 1.1 |
| 178.2 | A | 0.0 | 0.0 | 0.0 | 0.0 | 0.0 | 0.0 |
| 178.8 | A | 0.1 | 3.6 | 5.6 | 1.0 | 1.0 | 6.3 |
| 186.8 | A | 0.0 | 0.0 | 0.0 | 0.0 | 0.0 | 0.0 |
| 193.0 | A | 7.1 | 0.3 | 0.0 | 3.3 | 1.3 | 0.0 |
| 194.9 | A | 0.1 | 0.0 | 0.2 | 0.0 | 0.0 | 0.0 |
| 195.1 | A | 3.1 | 0.1 | 1.2 | 0.5 | 0.1 | 1.7 |
| 201.3 | A | 2.1 | 0.7 | 2.8 | 5.8 | 0.2 | 1.9 |
| 201.8 | A | 0.0 | 0.0 | 0.0 | 0.1 | 0.0 | 0.0 |
| 211.0 | A | 0.2 | 0.0 | 0.2 | 0.0 | 0.0 | 0.0 |
| 212.2 | A | 0.0 | 0.7 | 6.0 | 0.2 | 0.4 | 0.0 |
| 214.8 | A | 0.1 | 0.0 | 0.5 | 0.0 | 0.0 | 0.0 |
| 219.4 | A | 5.3 | 2.1 | 5.4 | 0.3 | 0.6 | 0.3 |
| 225.4 | A | 0.0 | 0.0 | 0.2 | 0.0 | 0.0 | 0.0 |
| 231.3 | A | 0.6 | 2.1 | 4.3 | 0.4 | 0.4 | 0.4 |
| 235.7 | A | 0.0 | 0.0 | 0.0 | 0.0 | 0.0 | 0.0 |
| 238.7 | A | 22.4 | 5.5 | 28.3 | 0.0 | 1.4 | 0.4 |
| 244.3 | A | 0.0 | 0.0 | 0.1 | 0.0 | 0.0 | 0.0 |
| 248.0 | A | 7.9 | 7.9 | 33.0 | 1.4 | 0.8 | 1.5 |
| 253.1 | A | 0.0 | 2.4 | 1.6 | 0.7 | 0.5 | 1.2 |
| 253.9 | A | 0.0 | 0.0 | 0.0 | 0.0 | 0.0 | 0.0 |
| 255.0 | A | 0.7 | 2.5 | 0.4 | 2.3 | 0.9 | 0.6 |
| 256.1 | A | 0.1 | 0.0 | 0.0 | 0.0 | 0.0 | 0.0 |
| 258.3 | A | 0.0 | 0.0 | 0.0 | 0.0 | 0.0 | 0.1 |
| 258.6 | A | 1.4 | 0.2 | 0.3 | 0.1 | 0.1 | 0.9 |
| 264.9 | A | 0.0 | 0.0 | 0.1 | 0.0 | 0.0 | 0.0 |
| 266.8 | A | 0.0 | 0.0 | 0.1 | 0.0 | 0.0 | 0.1 |
| 272.9 | A | 6.4 | 2.5 | 25.1 | 2.1 | 0.3 | 1.7 |
| 276.9 | A | 0.0 | 0.0 | 0.2 | 0.0 | 0.0 | 0.1 |
| 277.6 | A | 8.2 | 15.8 | 15.5 | 4.7 | 6.8 | 21.4 |
| 282.4 | A | 0.1 | 0.1 | 0.0 | 0.0 | 0.0 | 0.0 |
| 284.5 | A | 0.0 | 0.1 | 11.0 | 1.8 | 0.0 | 3.5 |
| 289.4 | A | 0.0 | 0.0 | 0.1 | 0.0 | 0.0 | 0.0 |
| 296.0 | A | 12.9 | 10.9 | 37.0 | 0.0 | 3.1 | 1.5 |
| 311.1 | A | 0.0 | 0.0 | 0.0 | 0.0 | 0.0 | 0.1 |
| 312.2 | A | 6.8 | 0.4 | 0.3 | 5.2 | 0.0 | 1.0 |
| 316.7 | A | 0.0 | 0.0 | 0.0 | 0.0 | 0.0 | 0.0 |
| 327.4 | A | 0.0 | 0.1 | 3.3 | 0.0 | 0.0 | 1.2 |
| 337.4 | A | 0.5 | 1.3 | 6.0 | 5.8 | 4.2 | 0.6 |
| 342.4 | A | 0.0 | 0.0 | 0.0 | 0.0 | 0.0 | 0.0 |
| 349.5 | A | 8.8 | 0.8 | 3.8 | 9.9 | 0.9 | 0.1 |
| 363.3 | A | 1.1 | 0.6 | 41.1 | 0.2 | 0.6 | 0.4 |
| 365.7 | A | 0.0 | 0.0 | 0.0 | 0.0 | 0.0 | 0.0 |
| 369.9 | A | 0.0 | 0.0 | 0.0 | 0.0 | 0.0 | 0.0 |
| 375.0 | A | 0.0 | 0.0 | 0.0 | 0.0 | 0.0 | 0.0 |
| 378.7 | A | 0.6 | 10.1 | 0.0 | 3.9 | 0.2 | 1.0 |
| 378.9 | A | 0.0 | 0.1 | 0.0 | 0.1 | 0.0 | 0.0 |
| 385.7 | A | 0.3 | 0.0 | 1.6 | 0.2 | 0.9 | 1.7 |
| 387.7 | A | 0.0 | 0.0 | 0.0 | 0.0 | 0.0 | 0.0 |
| 392.9 | A | 0.0 | 0.0 | 0.4 | 0.0 | 0.0 | 0.0 |
| 393.2 | A | 2.0 | 3.2 | 15.2 | 0.5 | 0.1 | 0.1 |
| 395.8 | A | 32.2 | 29.4 | 9.2 | 1.1 | 2.1 | 4.0 |
| 398.5 | A | 0.0 | 0.0 | 0.0 | 0.0 | 0.0 | 0.0 |
| 400.7 | A | 0.0 | 0.0 | 0.1 | 0.0 | 0.0 | 0.0 |
| 402.8 | A | 23.9 | 33.3 | 30.3 | 2.8 | 0.1 | 3.1 |
| 408.0 | A | 0.0 | 0.0 | 0.0 | 0.0 | 0.0 | 0.0 |
| 418.6 | A | 0.0 | 0.0 | 0.1 | 0.0 | 0.0 | 0.0 |
| 422.4 | A | 6.5 | 0.9 | 19.2 | 0.8 | 0.0 | 3.8 |
| 431.7 | A | 12.6 | 28.0 | 4.4 | 0.0 | 0.5 | 0.8 |
| 436.1 | A | 0.0 | 0.0 | 0.0 | 0.0 | 0.0 | 0.0 |
| 443.0 | A | 0.0 | 0.0 | 0.8 | 0.4 | 0.0 | 0.0 |
| 490.6 | A | 0.7 | 5.9 | 0.4 | 0.0 | 1.3 | 1.6 |
| 495.4 | A | 0.8 | 4.5 | 1.4 | 0.3 | 0.0 | 0.3 |
| 502.5 | A | 0.0 | 0.0 | 0.0 | 0.0 | 0.0 | 0.0 |
| 509.5 | A | 0.2 | 0.9 | 0.3 | 0.1 | 0.1 | 0.1 |
| 512.9 | A | 0.0 | 0.0 | 0.0 | 0.0 | 0.0 | 0.0 |
| 516.0 | A | 0.0 | 0.1 | 0.2 | 0.0 | 0.0 | 0.0 |
| 516.2 | A | 0.1 | 4.8 | 11.1 | 0.2 | 0.2 | 0.5 |
| 521.4 | A | 0.0 | 0.0 | 0.0 | 0.0 | 0.0 | 0.0 |
| 549.2 | A | 0.5 | 0.2 | 0.0 | 0.1 | 0.0 | 0.2 |
| 551.5 | A | 0.0 | 0.0 | 0.0 | 0.0 | 0.0 | 0.0 |
| 555.1 | A | 0.0 | 17.5 | 8.7 | 0.6 | 0.1 | 0.1 |
| 556.1 | A | 0.0 | 0.0 | 0.0 | 0.0 | 0.0 | 0.0 |
| 558.6 | A | 0.0 | 0.0 | 0.0 | 0.0 | 0.0 | 0.0 |
| 562.9 | A | 0.0 | 0.0 | 0.0 | 0.0 | 0.0 | 0.0 |
| 564.9 | A | 2.7 | 0.0 | 4.0 | 0.0 | 0.3 | 1.8 |
| 566.8 | A | 1.8 | 3.0 | 6.4 | 4.1 | 0.9 | 3.8 |
| 595.8 | A | 0.0 | 0.0 | 0.0 | 0.0 | 0.0 | 0.0 |
| 596.3 | A | 0.0 | 0.0 | 0.2 | 1.5 | 0.3 | 5.1 |
| 598.1 | A | 0.0 | 0.0 | 0.0 | 0.0 | 0.0 | 0.0 |
| 607.2 | A | 5.9 | 4.5 | 0.3 | 1.2 | 0.0 | 2.3 |
| 615.8 | A | 18.7 | 23.8 | 21.8 | 1.4 | 1.9 | 5.0 |
| 618.5 | A | 0.1 | 0.1 | 0.1 | 0.0 | 0.0 | 0.0 |
| 623.9 | A | 0.0 | 0.0 | 0.0 | 0.0 | 0.0 | 0.0 |
| 626.6 | A | 0.4 | 0.8 | 7.2 | 2.0 | 0.0 | 0.4 |
| 632.4 | A | 42.0 | 15.9 | 0.0 | 4.8 | 0.6 | 1.6 |
| 632.9 | A | 0.0 | 0.0 | 0.0 | 0.0 | 0.0 | 0.0 |
| 635.8 | A | 0.4 | 0.0 | 0.1 | 0.3 | 0.1 | 0.0 |
| 636.5 | A | 2.2 | 0.1 | 2.9 | 3.4 | 0.4 | 0.0 |
| 644.9 | A | 17.0 | 10.0 | 18.7 | 8.9 | 0.2 | 0.3 |
| 647.2 | A | 0.0 | 0.0 | 0.0 | 0.0 | 0.0 | 0.0 |
| 650.1 | A | 0.0 | 0.2 | 0.3 | 0.4 | 0.0 | 0.0 |
| 656.0 | A | 0.0 | 0.0 | 0.0 | 0.0 | 0.0 | 0.0 |
| 927.1 | A | 0.0 | 0.0 | 0.0 | 0.0 | 0.0 | 0.0 |
| 935.3 | A | 0.3 | 0.4 | 0.5 | 0.0 | 0.0 | 0.0 |
| 938.7 | A | 1.0 | 4.4 | 1.4 | 0.0 | 0.0 | 0.1 |
| 939.6 | A | 0.5 | 1.2 | 3.5 | 0.2 | 0.5 | 2.3 |
| 947.6 | A | 0.1 | 0.0 | 0.1 | 0.0 | 0.0 | 0.1 |
| 948.3 | A | 14.1 | 3.8 | 44.6 | 3.0 | 3.8 | 14.5 |
| 952.4 | A | 1.3 | 6.6 | 0.3 | 2.1 | 2.5 | 3.4 |
| 954.8 | A | 0.4 | 13.7 | 0.0 | 0.0 | 0.0 | 3.6 |
| 957.5 | A | 0.0 | 0.0 | 0.3 | 0.0 | 0.0 | 0.3 |
| 958.5 | A | 7.1 | 38.8 | 42.7 | 0.2 | 1.2 | 3.4 |
| 962.7 | A | 0.0 | 0.2 | 0.0 | 0.0 | 0.0 | 0.1 |
| 985.6 | A | 0.0 | 0.0 | 0.0 | 0.0 | 0.0 | 0.0 |
| 989.0 | A | 4.6 | 10.5 | 0.1 | 2.1 | 6.2 | 7.3 |
| 991.0 | A | 0.0 | 0.1 | 0.0 | 0.0 | 0.0 | 0.0 |
| 999.9 | A | 5.8 | 0.0 | 1.2 | 1.5 | 0.0 | 0.7 |
| 1000.2 | A | 0.3 | 0.0 | 0.1 | 0.1 | 0.0 | 0.0 |
| 1001.8 | A | 0.0 | 0.0 | 0.0 | 0.0 | 0.0 | 0.0 |
| 1009.2 | A | 31.1 | 6.5 | 0.1 | 13.1 | 5.0 | 14.7 |
| 1014.9 | A | 43.6 | 3.5 | 0.2 | 2.9 | 0.0 | 4.1 |
| 1017.2 | A | 0.0 | 0.0 | 0.0 | 0.0 | 0.0 | 0.0 |
| 1024.6 | A | 15.1 | 0.3 | 3.9 | 0.5 | 0.2 | 0.6 |
| 1028.0 | A | 0.0 | 0.0 | 0.0 | 0.0 | 0.0 | 0.0 |
| 1047.8 | A | 0.0 | 0.0 | 0.0 | 0.0 | 0.0 | 0.0 |
| 1055.2 | A | 18.7 | 7.6 | 13.3 | 8.0 | 0.0 | 8.2 |
| 1074.7 | A | 6.8 | 15.7 | 1.4 | 0.2 | 0.0 | 11.0 |
| 1077.0 | A | 0.0 | 0.0 | 0.0 | 0.0 | 0.0 | 0.0 |
| 1089.4 | A | 29.3 | 40.6 | 1.7 | 1.9 | 0.0 | 15.1 |
| 1093.1 | A | 0.0 | 0.0 | 0.0 | 0.0 | 0.0 | 0.0 |
| 1102.6 | A | 50.3 | 28.3 | 2.6 | 3.7 | 0.1 | 28.4 |
| 1115.5 | A | 0.0 | 0.0 | 0.0 | 0.0 | 0.0 | 0.0 |
| 1122.8 | A | 0.2 | 0.1 | 0.0 | 0.0 | 0.0 | 0.2 |
| 1125.0 | A | 15.0 | 7.2 | 2.6 | 3.4 | 0.4 | 13.0 |

The polar modes' values are for transverse waves, and a geometry that makes a longitudinal or an oblique wave would shift them.

The Raman tensors are static ones, which hold for a laser well below the crystal's electronic transitions. On its k-mesh, r²SCAN+rVV10+U gives a gap of 1.38 eV and a smallest direct gap of 1.61 eV. The HSE06 run for the field gives a gap of 3.14 eV on its own mesh. The laser's 2.33 eV lies within the range of these gaps, so the light may be absorbed, and the scattering may be resonant or nearly so.

These gaps are only a guide to where absorption starts, since semilocal functionals tend to make gaps too small, a k-mesh can miss the band edges, and excitons are left out. The modes' frequencies and symmetries don't depend on the laser, but the strengths are those of scattering far from resonance, and a spectrum measured with this laser may have different ones.

A band gap doesn't give the energies of any transitions within the d shell of Cu, which can lie below it. One near the laser's energy could change the lines' strengths.

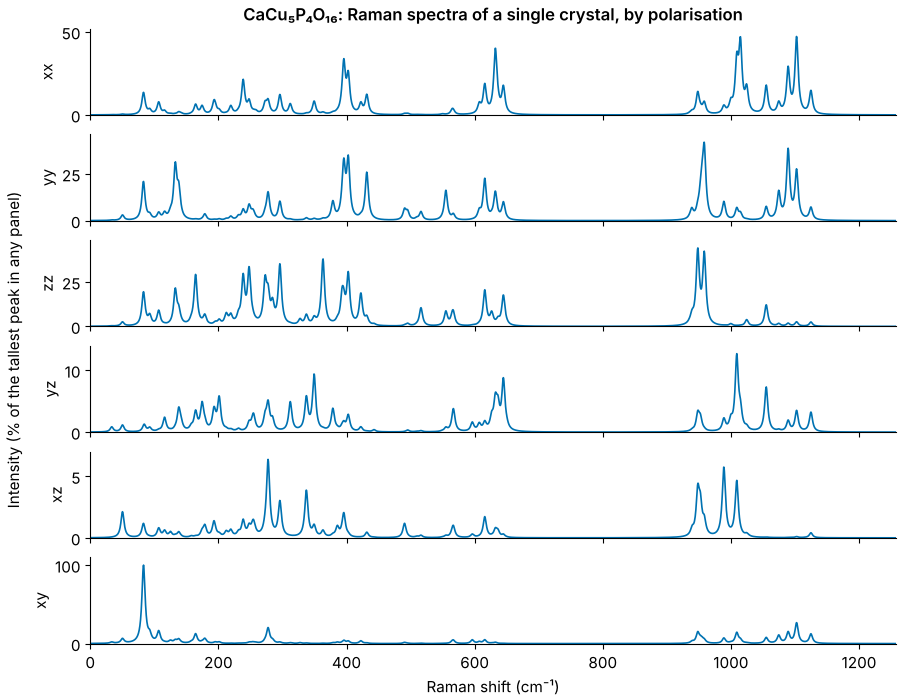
The Raman spectra of a single crystal of ordering F2-2 (P1) at 532 nm and 300 K, with resonance left out. Each panel's two letters are the Cartesian axes along which the incoming and the scattered light are polarised, and each has its own scale. Lines are drawn 6 cm⁻¹ wide.
